# The statistical mechanics of Y2Ti3Pb3H30

The nominal charges in Y2Ti3Pb3H30 are Y +3, Ti +4, Pb +4 and H -1. This works out the orderings within each of its polymorphs, which polymorph is lowest at each temperature, and whether it would split into other compounds. These energies come from a learned interatomic potential, not from DFT, and are for static structures at zero pressure. Heights are in meV per atom above the lowest state that the search found. A structure is given by its space group, its conventional cell in Å and degrees, and one atom of each site, with its Wyckoff position and fractional coordinates. Wave vectors and meshes refer to the primitive cell that was calculated, which isn't always the one printed. An atom's neighbours are those within 1.2 times the distance of its nearest, with each distance scaled by the two atoms' covalent radii, and any within the sum of those radii.

## Exchanges

The energy in eV to exchange two atoms and relax, from the cheapest to the dearest exchange tried:
In S1, in a cell of 38 atoms: Ti with Y, 0.93 to 1.47; Ti with Pb, 1.44 to 5.04; Y with Pb, 2.95 to 5.27.
In S2, in a cell of 38 atoms: Ti with Y, 0.68 to 1.17; Ti with Pb, 1.44 to 5.04; Y with Pb, 2.95 to 5.36.
In S3, in a cell of 38 atoms: Ti with Y, 0.69 to 1.17; Ti with Pb, 1.43 to 5.04; Y with Pb, 2.95 to 5.35.
In S4, in a cell of 38 atoms: Ti with Y, 0.70 to 1.17; Ti with Pb, 1.66 to 5.04; Y with Pb, 2.95 to 5.28.
In S5, in a cell of 38 atoms: Ti with Y, 0.84 to 1.27; Ti with Pb, 1.66 to 5.05; Y with Pb, 2.94 to 5.28.
In S6, in a cell of 38 atoms: Ti with Y, 0.67 to 1.17; Ti with Pb, 1.66 to 5.04; Y with Pb, 2.93 to 5.22.
In S7, in a cell of 38 atoms: Ti with Y, 0.68 to 1.17; Ti with Pb, 1.57 to 5.04; Y with Pb, 2.94 to 5.29.
In S8, in a cell of 38 atoms: Ti with Y, 0.68 to 1.72; Ti with Pb, 1.65 to 4.98; Y with Pb, 2.93 to 5.21.
In S9, in a cell of 38 atoms: Ti with Y, 0.25 to 0.79; Ti with Pb, 1.34 to 5.13; Y with Pb, 2.06 to 5.03.
In S11, in a cell of 38 atoms: Ti with Y, 0.57 to 0.81; Ti with Pb, 1.51 to 5.27; Y with Pb, 2.53 to 4.86.
In S14, in a cell of 38 atoms: Ti with Y, 0.67 to 1.18; Ti with Pb, 1.43 to 5.05; Y with Pb, 2.93 to 5.21.
In S15, in a cell of 38 atoms: Ti with Y, 0.72 to 1.37; Ti with Pb, 1.65 to 5.00; Y with Pb, 2.81 to 5.25.

## Framework F1

Framework F1 was taken from state S9. In its cell of 38 atoms, Ti and Y share sites, which gives 10 arrangements. With the shared sites taken as alike it has space group P1, and 1 symmetry operations map the cell on itself. Symmetry leaves 10 distinct ones, and all were relaxed.

At 300 K, kT = 0.02585 eV. For F1, the 10 largest terms g exp(−ΔE/kT), with ΔE in eV for the cell of 38 atoms above its lowest ordering, and g the number of arrangements that an ordering stands for:
1 × exp(−0.0000/0.02585) = 1
1 × exp(−0.2523/0.02585) = 5.77e-05
1 × exp(−0.2733/0.02585) = 2.56e-05
1 × exp(−0.3595/0.02585) = 9.128e-07
1 × exp(−0.6009/0.02585) = 8.043e-11
1 × exp(−0.6559/0.02585) = 9.573e-12
1 × exp(−0.6647/0.02585) = 6.817e-12
1 × exp(−0.6708/0.02585) = 5.388e-12
1 × exp(−0.7695/0.02585) = 1.183e-13
1 × exp(−0.7995/0.02585) = 3.704e-14
Z = 1, so F = −kT ln Z = 0.0000 eV for the cell, or 0.00 meV/atom. The mean ΔE is 0.0000 eV, so S = ln Z + ⟨ΔE⟩/kT = 0.000 + 0.001 = 0.001 k for the cell, against ln 10 = 2.302 k for a random arrangement.

At 900 K, kT = 0.07756 eV. For F1, the 10 largest terms g exp(−ΔE/kT), with ΔE in eV for the cell of 38 atoms above its lowest ordering, and g the number of arrangements that an ordering stands for:
1 × exp(−0.0000/0.07756) = 1
1 × exp(−0.2523/0.07756) = 0.03864
1 × exp(−0.2733/0.07756) = 0.02947
1 × exp(−0.3595/0.07756) = 0.0097
1 × exp(−0.6009/0.07756) = 0.0004317
1 × exp(−0.6559/0.07756) = 0.0002123
1 × exp(−0.6647/0.07756) = 0.0001896
1 × exp(−0.6708/0.07756) = 0.0001753
1 × exp(−0.7695/0.07756) = 4.909e-05
1 × exp(−0.7995/0.07756) = 3.333e-05
Z = 1.079, so F = −kT ln Z = -0.0059 eV for the cell, or -0.16 meV/atom. The mean ΔE is 0.0204 eV, so S = ln Z + ⟨ΔE⟩/kT = 0.076 + 0.263 = 0.339 k for the cell, against ln 10 = 2.302 k for a random arrangement.

For F1 against temperature: the mean energy and the free energy of the arrangements (meV/atom above the lowest state, without vibrations), their entropy and heat capacity (k per atom), the lowest ordering's share, and the Warren–Cowley parameters of nearest shared sites (Ti-Y), which are negative where unlike neighbours are commoner than by chance. Where the atoms' sizes differ much, that shell can miss the longer bonds, and since the parameters are normalised by the overall composition they can then pass their usual bounds. An ordering's symmetry copies count as arrangements here. A random arrangement's entropy is 0.061 k per atom.
100 K: E +1.9, F +1.9, S 0.000, C 0.000, lowest 100%, α 0.68
200 K: E +1.9, F +1.9, S 0.000, C 0.000, lowest 100%, α 0.68
300 K: E +1.9, F +1.9, S 0.000, C 0.000, lowest 100%, α 0.68
450 K: E +1.9, F +1.9, S 0.001, C 0.003, lowest 100%, α 0.68
600 K: E +2.0, F +1.9, S 0.002, C 0.010, lowest 99%, α 0.67
750 K: E +2.2, F +1.8, S 0.005, C 0.017, lowest 96%, α 0.66
900 K: E +2.4, F +1.7, S 0.009, C 0.024, lowest 93%, α 0.64
1050 K: E +2.8, F +1.6, S 0.013, C 0.029, lowest 88%, α 0.61
1200 K: E +3.2, F +1.4, S 0.017, C 0.033, lowest 83%, α 0.58
1500 K: E +4.1, F +0.9, S 0.025, C 0.036, lowest 74%, α 0.53
1800 K: E +5.0, F +0.1, S 0.031, C 0.036, lowest 65%, α 0.48

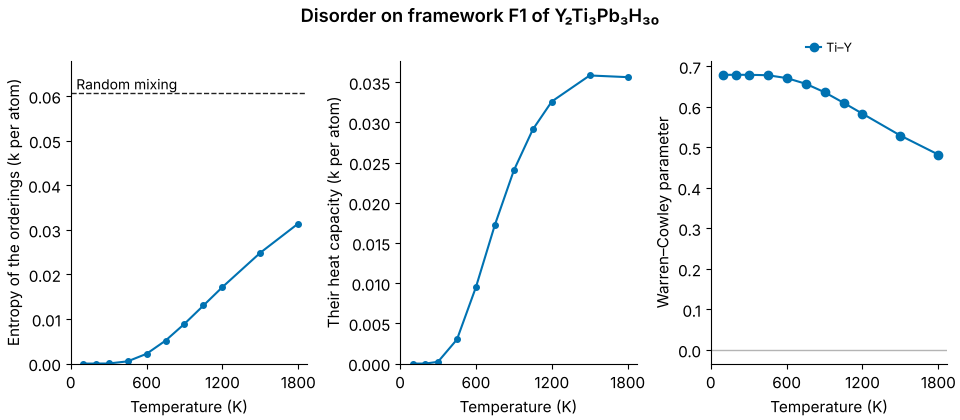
The orderings of framework F1 in equilibrium, without vibrations. Their entropy is 0.000 k per atom at 300 K and 0.009 at 900 K, against 0.061 for random mixing. A negative Warren–Cowley parameter means that unlike neighbours are commoner than by chance.

The lowest ordering of F1:
P1; a 3.260, b 3.311, c 41.727, α 92.0, β 92.1, γ 90.0
Y 0.674 0.931 0.810
Y 0.206 0.462 0.880
Ti 0.257 0.510 0.988
Ti 0.733 0.988 0.937
Ti 0.781 0.033 0.040
H 0.403 0.212 0.438
H 0.445 0.267 0.547
H 0.911 0.738 0.480
H 0.510 0.315 0.425
H 0.077 0.900 0.604
H 0.973 0.772 0.591
H 0.791 0.543 0.062
H 0.769 0.521 0.013
H 0.222 0.977 0.913
H 0.691 0.447 0.846
H 0.191 0.948 0.847
H 0.175 0.432 0.811
H 0.268 0.021 0.013
H 0.291 0.043 0.062
H 0.745 0.499 0.963
H 0.245 0.999 0.963
H 0.995 0.789 0.383
H 0.026 0.859 0.493
H 0.586 0.388 0.647
H 0.505 0.273 0.660
H 0.536 0.412 0.765
H 0.024 0.768 0.701
H 0.542 0.385 0.535
H 0.460 0.232 0.316
H 0.159 0.917 0.777
H 0.722 0.477 0.914
H 0.770 0.410 0.765
H 0.097 0.850 0.717
H 0.366 0.160 0.331
H 0.874 0.680 0.370
Pb 0.353 0.110 0.181
Pb 0.819 0.580 0.114
Pb 0.881 0.637 0.241
Y has 8 or 14 H at 2.13–2.54 Å; Ti has 8 H at 1.88–1.98 Å; Pb has 0 or 1 H at 2.17 Å; H–H contacts of 0.74–0.76 Å.
Volume 11.84 Å³/atom. Energy +1.9 meV/atom.

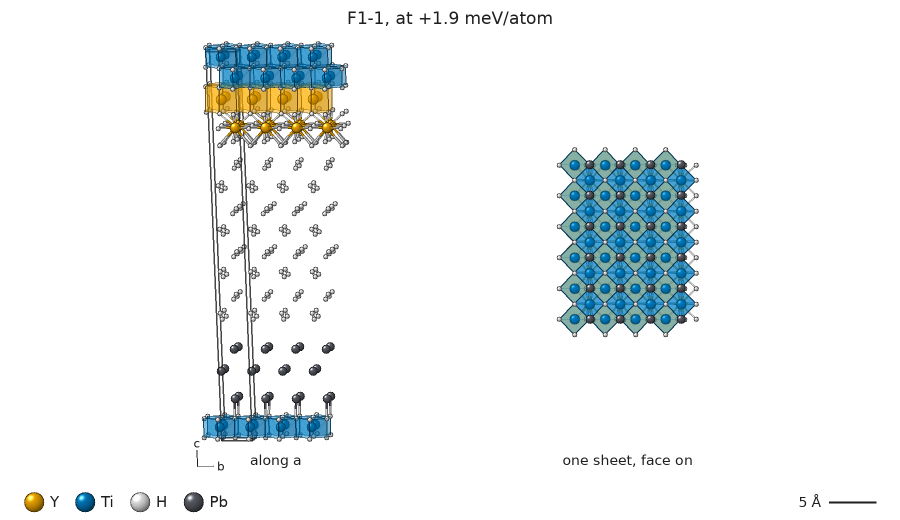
F1-1, at +1.9 meV/atom, seen along a (left) and as one sheet, face on (right), with its conventional cell outlined. Polyhedra are drawn round Y and Ti where four to nine neighbours enclose it.

The special quasirandom structure of F1, relaxed:
P1; a 3.303, b 3.304, c 43.180, α 89.4, β 89.0, γ 89.5
Y 0.742 0.511 0.887
Y 0.205 0.992 0.051
Ti 0.256 0.018 0.828
Ti 0.717 0.498 0.993
Ti 0.229 0.003 0.944
H 0.066 0.821 0.434
H 0.095 0.774 0.537
H 0.575 0.299 0.473
H 0.958 0.720 0.421
H 0.475 0.155 0.590
H 0.595 0.254 0.578
H 0.191 0.487 0.081
H 0.212 0.496 0.017
H 0.734 0.006 0.920
H 0.250 0.514 0.854
H 0.750 0.015 0.855
H 0.261 0.521 0.807
H 0.712 0.995 0.017
H 0.697 0.982 0.081
H 0.223 0.501 0.968
H 0.723 0.001 0.968
H 0.446 0.233 0.383
H 0.461 0.184 0.485
H 0.975 0.651 0.630
H 0.100 0.716 0.643
H 0.003 0.601 0.750
H 0.579 0.176 0.683
H 0.982 0.678 0.525
H 0.949 0.760 0.318
H 0.761 0.020 0.807
H 0.235 0.506 0.920
H 0.926 0.687 0.735
H 0.440 0.181 0.696
H 0.043 0.847 0.332
H 0.547 0.340 0.369
Pb 0.995 0.792 0.190
Pb 0.499 0.293 0.125
Pb 0.481 0.282 0.247
Y has 8 H at 2.08–2.23 Å; Ti has 8 H at 1.88–2.01 Å; Pb has 0 or 2 H at 2.28 Å; H–H contacts of 0.74 Å.
Volume 12.40 Å³/atom. Energy +22.6 meV/atom.

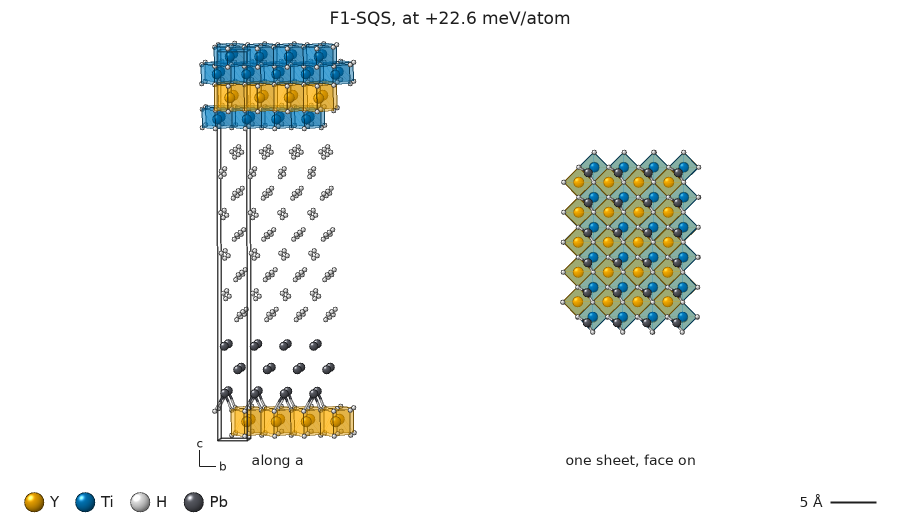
F1-SQS, at +22.6 meV/atom, seen along a (left) and as one sheet, face on (right), with its conventional cell outlined. Polyhedra are drawn round Y and Ti.

## Framework F2

Framework F2 was taken from state S11. In its cell of 38 atoms, Ti and Y share sites, which gives 10 arrangements. With the shared sites taken as alike it has space group P1, and 1 symmetry operations map the cell on itself. Symmetry leaves 10 distinct ones, and all were relaxed.

At 300 K, kT = 0.02585 eV. For F2, the 10 largest terms g exp(−ΔE/kT), with ΔE in eV for the cell of 38 atoms above its lowest ordering, and g the number of arrangements that an ordering stands for:
1 × exp(−0.0000/0.02585) = 1
1 × exp(−0.5678/0.02585) = 2.894e-10
1 × exp(−0.6128/0.02585) = 5.077e-11
1 × exp(−0.6208/0.02585) = 3.718e-11
1 × exp(−0.6311/0.02585) = 2.5e-11
1 × exp(−0.6531/0.02585) = 1.066e-11
1 × exp(−0.8101/0.02585) = 2.461e-14
1 × exp(−1.4062/0.02585) = 2.386e-24
1 × exp(−1.4890/0.02585) = 9.669e-26
1 × exp(−1.5616/0.02585) = 5.827e-27
Z = 1, so F = −kT ln Z = 0.0000 eV for the cell, or 0.00 meV/atom. The mean ΔE is 0.0000 eV, so S = ln Z + ⟨ΔE⟩/kT = 0.000 + 0.000 = 0.000 k for the cell, against ln 10 = 2.302 k for a random arrangement.

At 900 K, kT = 0.07756 eV. For F2, the 10 largest terms g exp(−ΔE/kT), with ΔE in eV for the cell of 38 atoms above its lowest ordering, and g the number of arrangements that an ordering stands for:
1 × exp(−0.0000/0.07756) = 1
1 × exp(−0.5678/0.07756) = 0.0006614
1 × exp(−0.6128/0.07756) = 0.0003703
1 × exp(−0.6208/0.07756) = 0.0003338
1 × exp(−0.6311/0.07756) = 0.0002924
1 × exp(−0.6531/0.07756) = 0.0002201
1 × exp(−0.8101/0.07756) = 2.909e-05
1 × exp(−1.4062/0.07756) = 1.336e-08
1 × exp(−1.4890/0.07756) = 4.59e-09
1 × exp(−1.5616/0.07756) = 1.8e-09
Z = 1.002, so F = −kT ln Z = -0.0001 eV for the cell, or 0.00 meV/atom. The mean ΔE is 0.0012 eV, so S = ln Z + ⟨ΔE⟩/kT = 0.002 + 0.015 = 0.017 k for the cell, against ln 10 = 2.302 k for a random arrangement.

For F2 against temperature: the mean energy and the free energy of the arrangements (meV/atom above the lowest state, without vibrations), their entropy and heat capacity (k per atom), the lowest ordering's share, and the Warren–Cowley parameters of nearest shared sites (Ti-Y), which are negative where unlike neighbours are commoner than by chance. Where the atoms' sizes differ much, that shell can miss the longer bonds, and since the parameters are normalised by the overall composition they can then pass their usual bounds. An ordering's symmetry copies count as arrangements here. A random arrangement's entropy is 0.061 k per atom.
100 K: E +2.8, F +2.8, S 0.000, C 0.000, lowest 100%, α 0.04
200 K: E +2.8, F +2.8, S 0.000, C 0.000, lowest 100%, α 0.04
300 K: E +2.8, F +2.8, S 0.000, C 0.000, lowest 100%, α 0.04
450 K: E +2.8, F +2.8, S 0.000, C 0.000, lowest 100%, α 0.04
600 K: E +2.8, F +2.8, S 0.000, C 0.000, lowest 100%, α 0.04
750 K: E +2.8, F +2.8, S 0.000, C 0.001, lowest 100%, α 0.04
900 K: E +2.8, F +2.8, S 0.000, C 0.003, lowest 100%, α 0.04
1050 K: E +2.9, F +2.8, S 0.001, C 0.007, lowest 99%, α 0.04
1200 K: E +3.0, F +2.7, S 0.002, C 0.012, lowest 99%, α 0.04
1500 K: E +3.5, F +2.6, S 0.007, C 0.025, lowest 96%, α 0.06
1800 K: E +4.3, F +2.4, S 0.012, C 0.036, lowest 91%, α 0.07

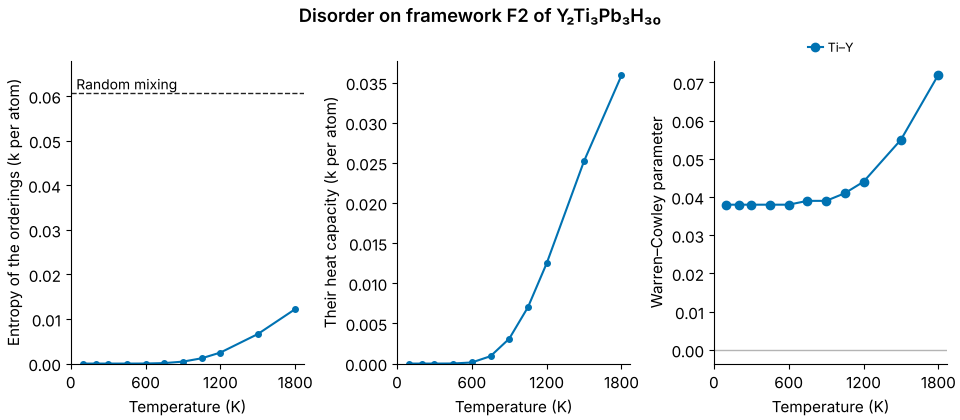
The orderings of framework F2 in equilibrium, without vibrations. Their entropy is 0.000 k per atom at 300 K and 0.000 at 900 K, against 0.061 for random mixing. A negative Warren–Cowley parameter means that unlike neighbours are commoner than by chance.

The lowest ordering of F2:
P1; a 3.306, b 3.326, c 42.164, α 90.0, β 92.0, γ 90.0
Y 0.008 0.629 0.112
Y 0.433 0.128 0.945
Ti 0.908 0.628 0.888
Ti 0.959 0.629 0.004
Ti 0.482 0.129 0.054
H 0.668 0.676 0.582
H 0.612 0.686 0.474
H 0.142 0.175 0.541
H 0.786 0.774 0.595
H 0.194 0.306 0.418
H 0.088 0.201 0.431
H 0.417 0.628 0.908
H 0.948 0.128 0.978
H 0.991 0.129 0.075
H 0.521 0.629 0.141
H 0.504 0.129 0.103
H 0.491 0.629 0.075
H 0.448 0.629 0.978
H 0.929 0.628 0.937
H 0.970 0.129 0.028
H 0.470 0.629 0.028
H 0.307 0.253 0.635
H 0.249 0.285 0.529
H 0.673 0.802 0.375
H 0.564 0.688 0.362
H 0.552 0.664 0.254
H 0.047 0.162 0.321
H 0.734 0.797 0.487
H 0.831 0.709 0.701
H 0.023 0.129 0.144
H 0.916 0.128 0.908
H 0.612 0.734 0.270
H 0.143 0.261 0.307
H 0.739 0.647 0.686
H 0.205 0.159 0.649
Pb 0.387 0.128 0.843
Pb 0.037 0.128 0.191
Pb 0.355 0.131 0.771
Y has 12 H at 2.06–2.38 Å; Ti has 5 to 9 H at 1.85–2.06 Å; Pb has 0 or 1 H at 1.97 Å; H–H contacts of 0.74–0.75 Å.
Volume 12.19 Å³/atom. Energy +2.8 meV/atom.

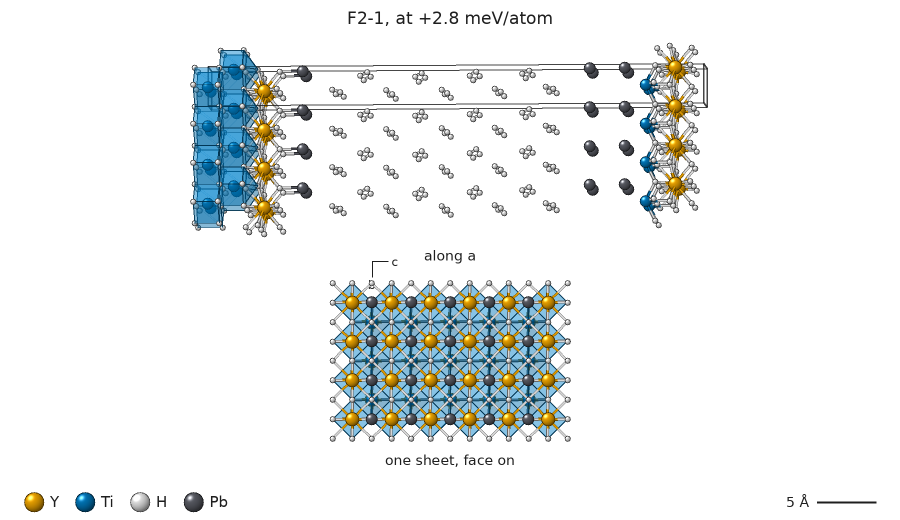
F2-1, at +2.8 meV/atom, seen along a (above) and as one sheet, face on (below), with its conventional cell outlined. Polyhedra are drawn round Ti where four to nine neighbours enclose it.

The special quasirandom structure of F2, relaxed:
P1; a 3.253, b 3.351, c 42.413, α 89.7, β 88.0, γ 89.9
Y 0.904 0.325 0.108
Y 0.475 0.867 0.942
Ti 0.949 0.355 0.001
Ti 0.000 0.269 0.883
Ti 0.431 0.785 0.049
H 0.668 0.354 0.424
H 0.617 0.338 0.530
H 0.148 0.845 0.465
H 0.792 0.251 0.411
H 0.202 0.726 0.584
H 0.096 0.839 0.572
H 0.418 0.311 0.075
H 0.940 0.874 0.023
H 0.989 0.844 0.911
H 0.511 0.332 0.859
H 0.500 0.943 0.887
H 0.489 0.378 0.911
H 0.439 0.324 0.023
H 0.929 0.430 0.046
H 0.960 0.868 0.976
H 0.460 0.365 0.975
H 0.306 0.767 0.370
H 0.258 0.738 0.477
H 0.682 0.240 0.627
H 0.569 0.350 0.640
H 0.558 0.369 0.746
H 0.057 0.866 0.681
H 0.736 0.231 0.518
H 0.830 0.296 0.304
H 0.011 0.795 0.861
H 0.918 0.835 0.076
H 0.632 0.272 0.731
H 0.154 0.768 0.694
H 0.732 0.374 0.318
H 0.204 0.872 0.357
Pb 0.380 0.818 0.162
Pb 0.029 0.895 0.813
Pb 0.350 0.827 0.233
Y has 4 or 9 H at 2.09–2.32 Å; Ti has 9 or 10 H at 1.85–2.10 Å; Pb has 0 or 1 H at 2.07 Å; H–H contacts of 0.74–0.75 Å; Ti–Ti contacts of 2.98–2.99 Å.
Volume 12.16 Å³/atom. Energy +44.4 meV/atom.

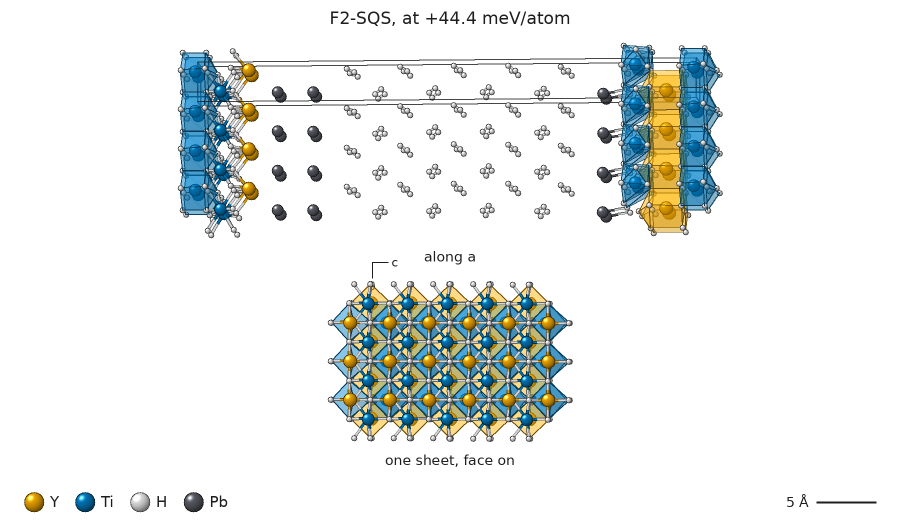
F2-SQS, at +44.4 meV/atom, seen along a (above) and as one sheet, face on (below), with its conventional cell outlined. Polyhedra are drawn round Y and Ti where four to nine neighbours enclose it.

## Competing phases

92 phases of these elements were relaxed in the same potential. They are known or predicted structures, some with an element swapped. The lowest mixture of them with the composition Y2Ti3Pb3H30, by shares of the atoms, with formation energies in eV per atom:
0.2105 of YH3 (P63cm), -0.6751
0.2368 of TiH2 (Fm-3m), -0.4760
0.0789 of Pb (Fm-3m), 0.0000
0.4737 of H2 (Cmce), -0.0003
The mixture's formation energy is -0.2550 and that of the lowest state of Y2Ti3Pb3H30 is -0.1624 eV per atom, so the crystal lies 92.6 meV/atom above the mixture at 0 K, without zero-point energy. At 0 K in this potential, Y2Ti3Pb3H30 is unstable against decomposition into YH3, TiH2, Pb and H2. A competing phase that the list lacks would raise that height.

Other phases, with the space group that each started in, its formation energy in eV per atom and its height in meV per atom above that mixture's plane:
H2 (P63/mmc) 0.000, 0
H2 (I4/mmm) 0.000, +1
Pb (P63/mmc) 0.005, +5
YH3 (P63/mmc) -0.668, +7
Pb (P63/mmc) 0.009, +9
Ti4H7 (P-43m) -0.458, +62
Y2H5 (I41/amd) -0.701, +71
Y4H11 (I4/mmm) -0.649, +71
Ti2H5 (R-3m) -0.333, +75
Ti3H5 (C2/m) -0.450, +86
Y4H9 (I4/mmm) -0.738, +93
Y10H21 (P-1) -0.754, +117
YH2 (Fm-3m) -0.770, +130
Ti2H3 (Pn-3m) -0.434, +137
Ti2H3 (P42/mcm) -0.430, +141
YPb7 (Fm-3m) -0.171, +167
Ti4H5 (P-42m) -0.399, +236
Ti3H4 (Fd-3m) -0.374, +238
YPb5 (Cmmm) -0.210, +240
Ti3H3Pb (Pm-3n) -0.367, +245
YHPb (P-6m2) -0.654, +246
Ti5H6 (C2/m) -0.387, +262
YPb3 (Pm-3m) -0.368, +307
Y2H2Pb (I4/mmm) -0.748, +332
YPb3 (Cmcm) -0.342, +333
TiH (P42/mmc) -0.369, +345
Y3Pb7 (Cmmm) -0.449, +361
Y5Pb11 (Immm) -0.470, +374
YPb2 (Cmcm) -0.507, +392
YPb2 (I41/amd) -0.505, +395
TiH (Fm-3m) -0.300, +414
TiPb2 (I4/mcm) -0.054, +422
Ti2Pb3 (Cmce) -0.104, +467
Ti6H5 (C2/m) -0.268, +511
Y3Pb5 (Cmmm) -0.489, +523
Ti4H3 (P-42m) -0.282, +534
Y2Pb3 (Fdd2) -0.528, +552
Y3Pb4 (Cmcm) -0.570, +587
Ti3HPb (Pm-3m) -0.256, +601
Ti3H2 (C2/m) -0.245, +612
Ti6Pb5 (P63/mmc) -0.150, +629
Ti6Pb5 (Immm) -0.138, +641
Ti24Pb19 (P2/m) -0.140, +657
YPb (I41/amd) -0.669, +681
Ti6Pb5 (Ibam) -0.094, +684
YPb (Cmcm) -0.660, +690
Y11Pb10 (I4/mmm) -0.693, +721
Ti2H (Pn-3m) -0.208, +744
YTi6Pb4 (R-3m) -0.268, +756
Y6Pb5 (Ibam) -0.715, +757
Y5Pb4 (Pnma) -0.737, +762
Y5Pb4 (P21/c) -0.737, +762
Ti5Pb3 (P63/mcm) -0.124, +768
Ti2H (R-3m) -0.183, +769
Y5HPb3 (P63/mcm) -0.709, +791
Y4Pb3 (I-43d) -0.742, +801
YH (P42/mmc) -0.549, +801
Ti2Pb (Pnma) -0.149, +802
Ti2Pb (I4/mmm) -0.141, +811
Ti2Pb (P63/mmc) -0.112, +840
Ti5H2 (Cmmm) -0.141, +878
Ti5Pb2 (C2/m) -0.122, +897
YTiPb (P4/nmm) -0.459, +917
Ti3Pb (Cmcm) -0.136, +934
Ti3Pb (Cmcm) -0.128, +943
Ti3Pb (P63/mmc) -0.127, +944
Y5Pb3 (P63/mcm) -0.735, +952
Ti3Pb (I4/mmm) -0.116, +955
Ti4Pb (I4/m) -0.105, +1036
Ti13Pb3 (Pmm2) -0.079, +1081
Ti5Pb (Cmmm) -0.083, +1106
Y3H2 (P63/mmc) -0.443, +1177
Ti8H (P-3m1) -0.050, +1219
Ti8Pb (I4/mmm) -0.043, +1226
Ti (P63/mmc) 0.000, +1428
Ti (P6/mmm) 0.010, +1437
Ti (Fm-3m) 0.069, +1496
Y3H (Pmma) -0.276, +1748
Y4H (Pm-3m) -0.143, +2016
Y8H (P-3m1) -0.085, +2314
Y (P63/mmc) 0.000, +2700
Y (R-3m) 0.010, +2709
Y (P63/mmc) 0.017, +2717
Y (Fm-3m) 0.040, +2740

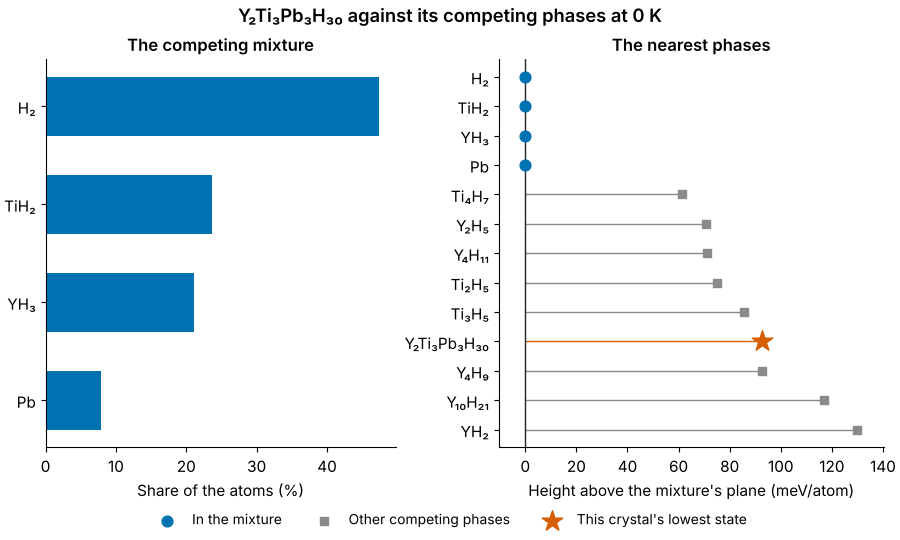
At 0 K the lowest state of Y2Ti3Pb3H30 lies 92.6 meV/atom above the lowest mixture of the competing phases that were tried, which by shares of the atoms is 47% H2, 24% TiH2, 21% YH3 and 7.9% Pb. On the right, the lowest form of each nearby phase is set against a plane through the mixture's energies.

## The polymorphs against temperature

A polymorph is one ordered structure, or one framework with all its orderings, and states of nearly the same structure count as one. Its free energy is its static energy, with the free energy of its own orderings if it has any, plus harmonic vibrations, which for a framework are interpolated between those of up to three orderings. The symmetry copies of a framework's lowest ordering don't count as entropy in it, though some may remain where its symmetry wasn't found. Polymorphs don't mix: at each temperature the crystal takes the one of lowest free energy. The harmonic estimate flatters floppy frameworks, above all when hot, and knows nothing of melting. Orderings are worked out for only a few frameworks at most, so any other polymorph has no entropy of mixing, and its free energy is an upper bound.

The polymorphs in order of free energy at 300 K, with the space group (at a tolerance of its own, so it can differ from the other tables') and the volume in Å³/atom of the lowest state, and the energy in meV per atom above the products: static, and then the free energy at 100, 300, 600 and 900 K:
S27, P1, 13.42: +97.3; +109.0, +140.8, +182.2, +249.8 (soft modes, so its free energy is rough)
S16, P1, 12.25: +96.3; +108.7, +141.3, +184.2, +253.4 (soft modes, so its free energy is rough)
S28, P1, 13.41: +97.4; +109.4, +141.4, +183.3, +251.5 (soft modes, so its free energy is rough)
S15, P1, 12.25: +96.1; +108.7, +141.6, +184.8, +254.3 (soft modes, so its free energy is rough)
S5, P1, 12.03: +92.9; +107.9, +141.7, +187.5, +259.9
S24, P1, 12.68: +97.0; +109.2, +141.8, +184.4, +253.4 (soft modes, so its free energy is rough)
S21, P1, 12.15: +96.6; +108.9, +141.8, +184.9, +254.3 (its lowest state is S18; soft modes, so its free energy is rough)
S26, P1, 13.73: +97.3; +109.4, +141.8, +184.3, +253.1 (soft modes, so its free energy is rough)
S22, P1, 12.22: +96.8; +109.0, +141.9, +185.1, +254.6 (soft modes, so its free energy is rough)
S20, P1, 12.33: +96.7; +109.3, +142.4, +185.9, +255.8 (soft modes, so its free energy is rough)
S19, P1, 12.31: +96.7; +109.5, +142.6, +186.3, +256.3 (soft modes, so its free energy is rough)
S25, P1, 12.93: +97.2; +109.7, +142.7, +186.0, +255.7 (soft modes, so its free energy is rough)
S31, P1, 13.72: +98.4; +110.5, +142.9, +185.4, +254.1 (soft modes, so its free energy is rough)
S35, P1, 12.55: +98.5; +111.3, +143.5, +185.9, +254.6 (soft modes, so its free energy is rough)
S4, P1, 11.80: +92.7; +108.6, +143.8, +191.8, +266.3 (its lowest state is S3)
S45, P1, 13.61: +99.5; +112.0, +143.8, +185.5, +253.5 (soft modes, so its free energy is rough)
F2, P1, 12.19: +95.4; +109.3, +144.0, +190.0, +262.4 (orderings of one framework)
S7, P1, 11.80: +93.2; +109.0, +144.1, +191.8, +266.1
S1, P1, 11.71: +92.6; +108.9, +144.8, +193.9, +269.6
S6, P1, 11.72: +93.1; +110.5, +148.1, +200.0, +278.5
F1, P1, 11.84: +94.5; +111.9, +148.5, +198.6, +274.9 (orderings of one framework)
S8, P1, 11.75: +93.6; +111.9, +150.2, +203.3, +283.1
S187, P1, 13.57: +118.5; +127.4, +154.2, +185.1, +241.2 (soft modes, so its free energy is rough)
S178, P1, 13.28: +118.1; +128.3, +157.4, +191.7, +251.3 (soft modes, so its free energy is rough)
S180, P1, 13.20: +118.1; +128.4, +157.5, +191.9, +251.7 (soft modes, so its free energy is rough)
S179, P1, 13.21: +118.1; +128.4, +157.6, +192.1, +251.9 (soft modes, so its free energy is rough)
S185, P1, 13.26: +118.4; +128.7, +157.7, +191.9, +251.5 (soft modes, so its free energy is rough)
S680, P1, 13.65: +136.2; +143.2, +169.4, +198.7, +253.1 (soft modes, so its free energy is rough)

Would Y2Ti3Pb3H30 split into other compounds? At each temperature in K, its lowest polymorph, that polymorph's free energy in meV per atom above the products', so that it splits where this is positive, and the reaction:
0 (static): S1, +92.6; Y2Ti3Pb3H30 → 2 YH3 + 3 TiH2 + 3 Pb + 18 H (as solid H2)
100: S5, +107.9; Y2Ti3Pb3H30 → 3 TiH2 + 3 Pb + 2 YH3 + 9 H2 (gas)
200: S5, +125.2; Y2Ti3Pb3H30 → 3 TiH2 + 3 Pb + 2 YH3 + 9 H2 (gas)
300: S27, +140.8; Y2Ti3Pb3H30 → 3 TiH2 + 3 Pb + 2 YH3 + 9 H2 (gas)
450: S27, +161.8; Y2Ti3Pb3H30 → 3 TiH2 + 3 Pb + 2 YH3 + 9 H2 (gas)
600: S27, +182.2; Y2Ti3Pb3H30 → 3 TiH2 + 2 YHPb + Pb + 11 H2 (gas)
750: S187, +208.3; 4 Y2Ti3Pb3H30 → 12 TiH2 + 6 YHPb + 2 YPb3 + 45 H2 (gas)
900: S187, +241.2; 6 Y2Ti3Pb3H30 → 2 YPb2 + 2 Y5Pb4 + 6 Ti3HPb + 87 H2 (gas)

In this potential, at 100, 200, 300 and 450 K Y2Ti3Pb3H30 is unstable, and would split into Pb, TiH2, YH3 and H2 gas; at 600 K it is unstable, and would split into Pb, TiH2, YHPb and H2 gas; at 750 K it is unstable, and would split into TiH2, YHPb, YPb3 and H2 gas; at 900 K it is unstable, and would split into Ti3HPb, Y5Pb4, YPb2 and H2 gas. The products are the lowest mixture of the competing phases at each temperature, as ordered harmonic solids or ideal gases at 1 bar. There are no liquids, so a temperature at which a gas appears is rough. They form no solid solutions, which flatters a hot crystal. Nothing here says how fast it would split.

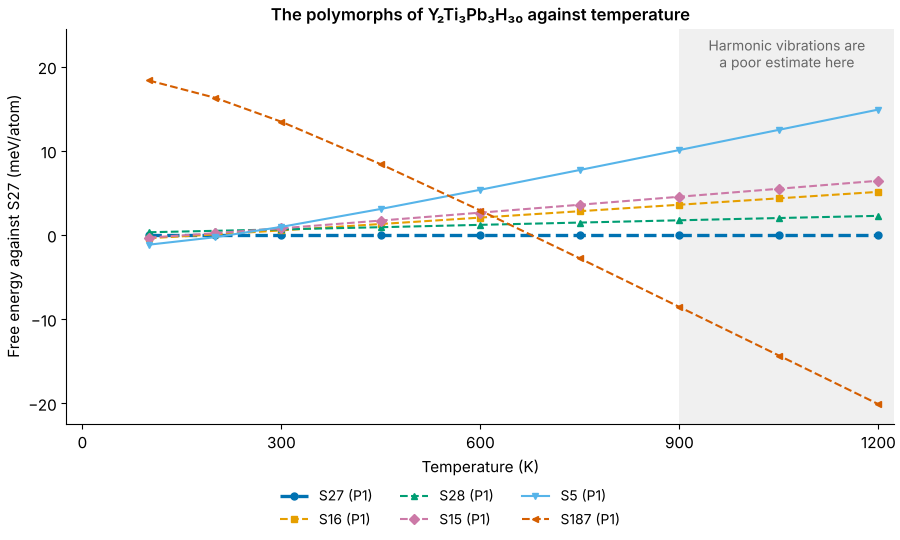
The free energies of the 6 polymorphs that come nearest to the lowest at some temperature up to 900 K, each with harmonic vibrations and any orderings of its own. The lowest is S5 from 100 to 200 K, S27 from 300 to 600 K and S187 from 750 to 900 K. The next is S16 at 300 K, 0.5 meV/atom higher, and S27 at 900 K, 8.6 meV/atom higher. Dashed lines are rough: S27, S16, S28, S15 and S187 owe much to soft modes, where the harmonic estimate is poor.

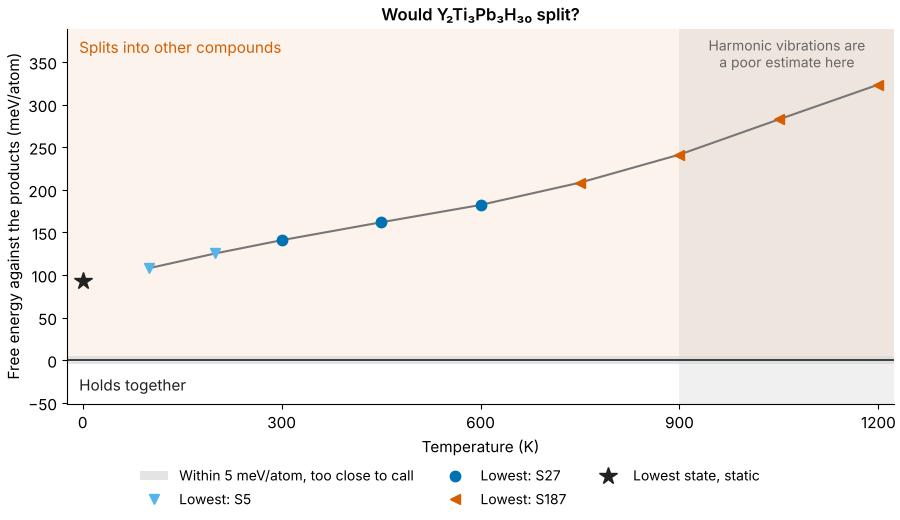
The free energy of the lowest polymorph against the lowest products at each temperature, in the learned potential with harmonic vibrations on both sides. It lies at +140.8 meV/atom at 300 K and +241.2 at 900 K. S27 and S187 owe much to soft modes, where the harmonic estimate is poor. The products are Pb, TiH2, YH3 and H2 gas at 300 K, and Ti3HPb, Y5Pb4, YPb2 and H2 gas at 900 K. By 1200 K they are Ti, Y5Pb4, YTi6Pb4 and H2 gas. They form no solid solutions, and nothing is allowed to melt.
